# Polymorphs under pressure: Au5I4Cl, polymorph F1

DFT here is VASP in r²SCAN+rVV10.

The nominal charges in Au5I4Cl are Au +1, I -1 and Cl -1.

## The polymorphs of Au5I4Cl under pressure

Pressure favours the denser polymorph, since its free energy rises at a rate equal to its volume. All are counted from F1, which has the lowest free energy at 300 K among those calculated in DFT, though it need not have the lowest static energy. To first order, one that lies ΔF above it and differs in volume by ΔV overtakes it at P = −ΔF/ΔV, where one GPa times one Å³ is 6.2415 meV. The static energy ΔE gives a second estimate, without vibrations or the orderings' entropy.

No new runs are needed for this. A static energy is that of the polymorph's lowest state, as it was relaxed for the ranking in r²SCAN+rVV10, with no spin–orbit coupling, and a volume is the mean over its states by their shares at 300 K. The free energies are those of the polymorphs' ranking, which adds the learned potential's harmonic vibrations and the orderings' entropy to DFT's energies. A relaxation settles a volume only roughly, so a ΔV within a chosen 0.5%, here 0.155 Å³/atom, is taken to leave the crossing unresolved.

| polymorph | volume (Å³/atom) | ΔV (Å³/atom) | ΔF at 300 K (meV/atom) | static ΔE (meV/atom) | crossing at 300 K (GPa) | static crossing (GPa) |
| --- | --- | --- | --- | --- | --- | --- |
| F1 | 31.061 | 0.000 | 0.00 | 0.00 | — | — |
| F2 | 30.989 | -0.072 | +3.51 | +1.16 | unresolved | unresolved |
| S480 | 30.858 | -0.203 | +7.85 | +4.73 | above 3.2 | above 3.2 |
| S531 | 30.855 | -0.206 | +9.08 | +5.82 | above 3.2 | above 3.2 |
| S575 | 30.969 | -0.092 | +9.22 | +5.78 | unresolved | unresolved |
| S680 | 31.196 | +0.135 | +11.24 | +7.78 | unresolved | unresolved |
| S685 | 31.003 | -0.058 | +12.66 | +8.83 | unresolved | unresolved |
| S722 | 30.532 | -0.529 | +13.34 | +12.16 | above 3.2 | above 3.2 |
| S686 | 31.261 | +0.200 | +14.16 | +11.11 | none | none |

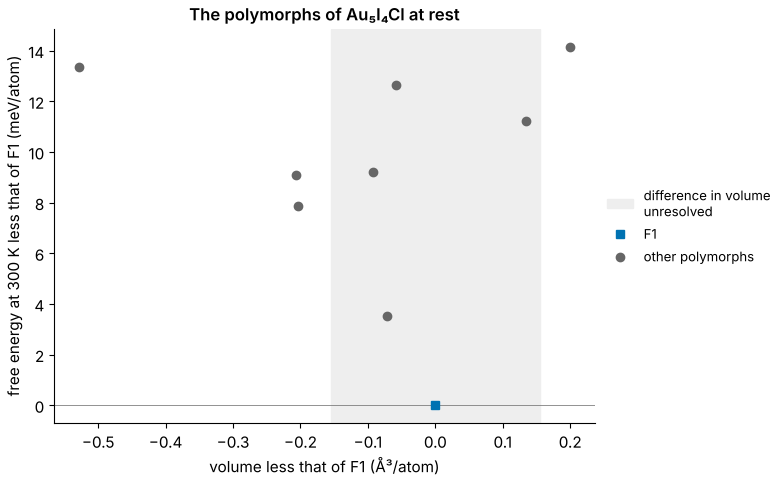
Each polymorph's free energy at 300 K against its static volume, both counted from those of F1. Pressure favours the points to the left.

First order neglects that two polymorphs may compress differently, so it holds only at a pressure that is small beside the bulk modulus. That of F1's main ordering is 16.1 GPa, and the order is followed to a fifth of it, 3.2 GPa. No polymorph that is more than 0.5% denser overtakes F1 at 300 K up to 3.2 GPa. Allowing for a volume that is up to 0.155 Å³/atom smaller than calculated, F2 and S722 might overtake F1 below 3.2 GPa.

### How far to trust it

The thermal terms are the learned potential's and harmonic, which is poor for a polymorph with soft modes, and nothing here measures their error. The volumes are static ones at rest, so thermal expansion is left out. Only polymorphs that were calculated in DFT are compared, so a denser one that is high at rest would be missed, and so would decomposition into other compounds.
